# The electronic properties of each polymorph of MgAlAt5

The nominal charges in MgAlAt5 are Mg +2, Al +3 and At -1. A search with the open learned potential PET-MAD (pet-mad-s v1.6.0), an open potential that learned r²SCAN found its low states, of which a few were chosen to stand for the rest. The states were relaxed in DFT (VASP 6.6.1, r²SCAN+rVV10, PAW, a cutoff of 600 eV, no spin-orbit coupling and no U), keeping their symmetry. They were picked by the potential's energies, as the lowest states of the close polymorphs and of some unlike ones, with samples of the orderings, so some low states are left out. The relaxations used a coarser k-mesh than the final energies and bands. A structure is given by its space group, its conventional cell in Å and degrees, and one atom of each site, with its Wyckoff position and fractional coordinates. Wave vectors and meshes refer to the primitive cell that was calculated, which isn't always the one printed. An atom's neighbours are those within 1.2 times the distance of its nearest, with each distance scaled by the two atoms' covalent radii, and any within the sum of those radii.

The states, with their space group (at a looser tolerance than in the listed structures), their energy in meV per atom above the lowest in DFT and in the learned potential, their volume in Å³/atom, and their r²SCAN+rVV10 gap in eV:
S5 (an ordered state), P1: 0.0, +0.9, 41.19, 1.83 (2.94 in the hybrid)
S4 (an ordered state), P1: +0.2, +0.6, 41.24, 1.82 (2.92 in the hybrid)
S3 (an ordered state), P1: +0.2, +0.1, 41.30, 1.82 (2.93 in the hybrid)
S1 (an ordered state), P1: +0.4, 0.0, 41.22, 1.81 (2.92 in the hybrid)
F1-1 (one ordering of polymorph F1), P1: +4.7, 0.0, 42.53, 2.50 (3.60 in the hybrid)
F2-1 (one ordering of polymorph F2), P1: +7.2, +3.8, 42.91, 2.64 (3.73 in the hybrid)
S9 (an ordered state), Cm: +9.7, +3.9, 40.79, 1.37 (2.48 in the hybrid)
S10 (an ordered state), P-1: +11.0, +4.2, 43.27, 2.70 (3.78 in the hybrid)
S8 (an ordered state), P1: +11.2, +4.8, 43.18, 2.71 (3.82 in the hybrid)
S13 (an ordered state), P1: +13.9, +6.2, 41.93, 2.02 (3.11 in the hybrid), not fully relaxed
S56 (an ordered state of polymorph S9), P1: +14.1, +6.8, 41.82, 1.47 (2.58 in the hybrid), not fully relaxed
F1-3 (an ordering of polymorph F1), P1: +17.4, +10.8, 42.82, 2.15 (3.27 in the hybrid)
S22 (an ordered state), P1: +17.9, +5.8, 44.48, 2.10 (3.23 in the hybrid)
S108 (an ordered state), P1: +20.9, +9.8, 46.49, 2.84 (3.96 in the hybrid)
F2-2 (an ordering of polymorph F2), P1: +24.3, +18.3, 43.42, 2.31 (3.44 in the hybrid)
F1-SQS (a special quasirandom structure of polymorph F1), P1: +54.6, +44.3, 42.49, 1.38 (2.47 in the hybrid)
The hybrid's share of exact exchange is 1/ε∞. For S1, S8, S22, S13, F1-SQS, F1-1, F1-3, S10, S108, S3, S4, F2-1, F2-2, S9 and S56 it was taken from another low structure's ε∞. Any other ordering takes its framework's.

The polymorphs in DFT, with the static energy of the lowest state calculated for each, in meV per atom above the lowest of all and then against the competing mixture:
S5: 0.0, +17.6
S4: +0.2, +17.8
S3: +0.2, +17.8
S1: +0.4, +17.9
F1: +4.7, +22.2
F2: +7.2, +24.7
S9: +9.7, +27.3
S10: +11.0, +28.5
S8: +11.2, +28.7
S13: +13.9, +31.4
S22: +17.9, +35.5
S108: +20.9, +38.4
In static DFT MgAlAt5 lies 17.6 meV/atom above MgAl2At8 and MgAt2, which are DFT's lowest mixture of the solids that the potential put in a mixture at any temperature. With the potential's free energies shifted by DFT, the lowest polymorph with DFT and its free energy above the products in meV per atom are S5 at +16.3 at 100 K, S5 at +15.5 at 300 K, S5 at +14.8 at 450 K, S5 at +14.0 at 600 K and S10 at +33.4 at 900 K.

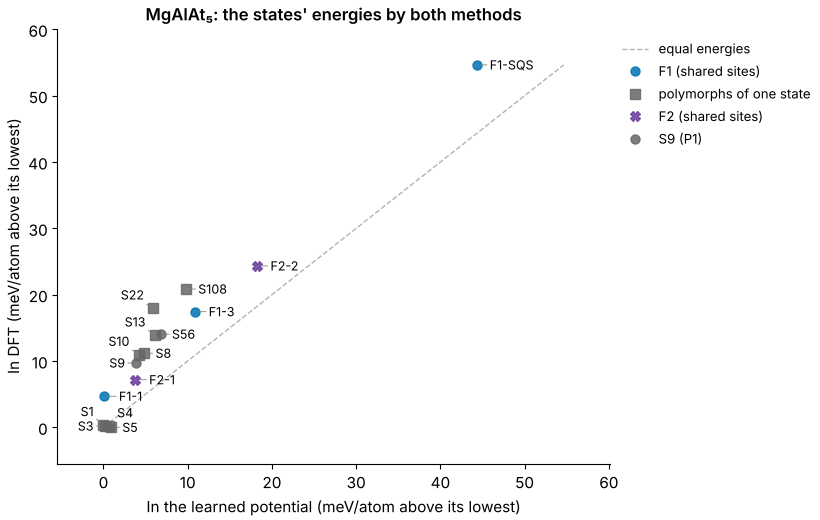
The static energies of the 16 states calculated in r²SCAN+rVV10 against the learned potential's, by polymorph. DFT puts S5 lowest, and the potential's lowest of these, S1, 0.4 meV/atom above it. After a common shift the two differ by 3.9 meV/atom, as a root mean square.

## Each polymorph's properties

Each polymorph has its own properties, averaged over its own orderings and no others. An ordering's share is the potential's, for all the orderings that it stands for, times the Boltzmann factor of what DFT changes in the energy of its cell. Where one ordering's DFT energy is rough, its polymorph keeps the potential's shares, and DFT moves no weight. An error of 1 meV per atom in a large cell is several kT, so DFT's shares can fall on one ordering by chance, and the average under the potential's own shares follows in brackets. The spread is that over the orderings. The polymorphs' properties are for static structures, with no thermal expansion and no shift of the gap by vibrations.

Polymorph S5, which is taken as one ordered structure:
volume: 41.19 Å³/atom
r²SCAN+rVV10 gap: 1.835 eV
r²SCAN+rVV10 direct gap: 1.835 eV
gap in the hybrid: 2.941 eV
mean inverse hole mass: 1.17 per electron mass
mean inverse electron mass: 4.46 per electron mass
framework's ε∞: 4.61

Polymorph S4, which is taken as one ordered structure:
volume: 41.24 Å³/atom
r²SCAN+rVV10 gap: 1.817 eV
r²SCAN+rVV10 direct gap: 1.817 eV
gap in the hybrid: 2.925 eV
mean inverse hole mass: 1.18 per electron mass
mean inverse electron mass: 4.42 per electron mass

Polymorph S3, which is taken as one ordered structure:
volume: 41.30 Å³/atom
r²SCAN+rVV10 gap: 1.825 eV
r²SCAN+rVV10 direct gap: 1.825 eV
gap in the hybrid: 2.932 eV
mean inverse hole mass: 1.17 per electron mass
mean inverse electron mass: 4.42 per electron mass

Polymorph S1, which is taken as one ordered structure:
volume: 41.22 Å³/atom
r²SCAN+rVV10 gap: 1.815 eV
r²SCAN+rVV10 direct gap: 1.815 eV
gap in the hybrid: 2.923 eV
mean inverse hole mass: 1.17 per electron mass
mean inverse electron mass: 4.41 per electron mass

Polymorph F1 at 100 K: F1-1 100%. That is 1.0 effective orderings, and the weights are the potential's.
volume: 42.53 Å³/atom
r²SCAN+rVV10 gap: 2.501 eV
r²SCAN+rVV10 direct gap: 2.501 eV
gap in the hybrid: 3.602 eV
mean inverse hole mass: 1.20 per electron mass
mean inverse electron mass: 4.11 per electron mass

Polymorph F1 at 200 K: F1-1 100%. That is 1.0 effective orderings, and the weights are the potential's.
volume: 42.53 Å³/atom
r²SCAN+rVV10 gap: 2.501 eV
r²SCAN+rVV10 direct gap: 2.501 eV
gap in the hybrid: 3.602 eV
mean inverse hole mass: 1.20 per electron mass
mean inverse electron mass: 4.11 per electron mass

Polymorph F1 at 300 K: F1-1 100%. That is 1.0 effective orderings, and the weights are the potential's.
volume: 42.53 Å³/atom, spread 0.00 (42.53)
r²SCAN+rVV10 gap: 2.501 eV, spread 0.001 (2.501)
r²SCAN+rVV10 direct gap: 2.501 eV, spread 0.001 (2.501)
gap in the hybrid: 3.602 eV, spread 0.001 (3.602)
mean inverse hole mass: 1.20 per electron mass, spread 0.00 (1.20)
mean inverse electron mass: 4.11 per electron mass, spread 0.00 (4.11)

Polymorph F1 at 450 K: F1-1 100%. That is 1.0 effective orderings, and DFT moved 0.1% of the weight.
volume: 42.53 Å³/atom, spread 0.01 (42.53)
r²SCAN+rVV10 gap: 2.501 eV, spread 0.006 (2.501)
r²SCAN+rVV10 direct gap: 2.501 eV, spread 0.006 (2.501)
gap in the hybrid: 3.602 eV, spread 0.006 (3.602)
mean inverse hole mass: 1.20 per electron mass, spread 0.01 (1.20)
mean inverse electron mass: 4.10 per electron mass, spread 0.01 (4.10)

Polymorph F1 at 600 K: F1-1 100%. That is 1.0 effective orderings, and DFT moved 0.6% of the weight.
volume: 42.53 Å³/atom, spread 0.02 (42.53)
r²SCAN+rVV10 gap: 2.500 eV, spread 0.020 (2.498)
r²SCAN+rVV10 direct gap: 2.500 eV, spread 0.019 (2.498)
gap in the hybrid: 3.601 eV, spread 0.019 (3.599)
mean inverse hole mass: 1.19 per electron mass, spread 0.05 (1.19)
mean inverse electron mass: 4.10 per electron mass, spread 0.03 (4.10)

Polymorph F1 at 750 K: F1-1 99%, F1-3 1.4%. That is 1.0 effective orderings, and DFT moved 1.8% of the weight.
volume: 42.53 Å³/atom, spread 0.03 (42.54)
r²SCAN+rVV10 gap: 2.496 eV, spread 0.041 (2.490)
r²SCAN+rVV10 direct gap: 2.497 eV, spread 0.038 (2.491)
gap in the hybrid: 3.598 eV, spread 0.039 (3.592)
mean inverse hole mass: 1.19 per electron mass, spread 0.10 (1.17)
mean inverse electron mass: 4.10 per electron mass, spread 0.07 (4.09)

Polymorph F1 at 900 K: F1-1 96%, F1-3 3.6%. That is 1.1 effective orderings, and DFT moved 3.4% of the weight.
volume: 42.54 Å³/atom, spread 0.05 (42.55)
r²SCAN+rVV10 gap: 2.489 eV, spread 0.065 (2.477)
r²SCAN+rVV10 direct gap: 2.489 eV, spread 0.061 (2.478)
gap in the hybrid: 3.590 eV, spread 0.062 (3.579)
mean inverse hole mass: 1.17 per electron mass, spread 0.15 (1.14)
mean inverse electron mass: 4.08 per electron mass, spread 0.11 (4.06)

Polymorph F1 at 1050 K: F1-1 93%, F1-3 7.0%. That is 1.1 effective orderings, and DFT moved 5.1% of the weight.
volume: 42.55 Å³/atom, spread 0.08 (42.56)
r²SCAN+rVV10 gap: 2.476 eV, spread 0.090 (2.458)
r²SCAN+rVV10 direct gap: 2.478 eV, spread 0.084 (2.461)
gap in the hybrid: 3.579 eV, spread 0.086 (3.562)
mean inverse hole mass: 1.14 per electron mass, spread 0.21 (1.10)
mean inverse electron mass: 4.06 per electron mass, spread 0.15 (4.04)

Polymorph F1 at 1200 K: F1-1 88%, F1-3 12%. That is 1.3 effective orderings, and DFT moved 6.6% of the weight.
volume: 42.56 Å³/atom, spread 0.09 (42.58)
r²SCAN+rVV10 gap: 2.460 eV, spread 0.113 (2.437)
r²SCAN+rVV10 direct gap: 2.463 eV, spread 0.105 (2.441)
gap in the hybrid: 3.564 eV, spread 0.107 (3.542)
mean inverse hole mass: 1.10 per electron mass, spread 0.26 (1.05)
mean inverse electron mass: 4.04 per electron mass, spread 0.18 (4.00)

Polymorph F1 at 1500 K: F1-1 77%, F1-3 23%. That is 1.5 effective orderings, and DFT moved 8.2% of the weight.
volume: 42.59 Å³/atom, spread 0.12 (42.62)
r²SCAN+rVV10 gap: 2.421 eV, spread 0.147 (2.392)
r²SCAN+rVV10 direct gap: 2.426 eV, spread 0.138 (2.399)
gap in the hybrid: 3.526 eV, spread 0.140 (3.499)
mean inverse hole mass: 1.01 per electron mass, spread 0.34 (0.94)
mean inverse electron mass: 3.97 per electron mass, spread 0.24 (3.93)

Polymorph F1 at 1800 K: F1-1 66%, F1-3 34%. That is 1.8 effective orderings, and DFT moved 8.3% of the weight.
volume: 42.63 Å³/atom, spread 0.14 (42.65)
r²SCAN+rVV10 gap: 2.380 eV, spread 0.167 (2.351)
r²SCAN+rVV10 direct gap: 2.388 eV, spread 0.157 (2.360)
gap in the hybrid: 3.487 eV, spread 0.159 (3.459)
mean inverse hole mass: 0.92 per electron mass, spread 0.39 (0.85)
mean inverse electron mass: 3.91 per electron mass, spread 0.27 (3.86)

Polymorph F2 at 100 K: F2-1 100%. That is 1.0 effective orderings, and the weights are the potential's.
volume: 42.91 Å³/atom
r²SCAN+rVV10 gap: 2.644 eV
r²SCAN+rVV10 direct gap: 2.644 eV
gap in the hybrid: 3.735 eV
mean inverse hole mass: 1.42 per electron mass
mean inverse electron mass: 4.17 per electron mass

Polymorph F2 at 200 K: F2-1 100%. That is 1.0 effective orderings, and the weights are the potential's.
volume: 42.91 Å³/atom
r²SCAN+rVV10 gap: 2.644 eV
r²SCAN+rVV10 direct gap: 2.644 eV
gap in the hybrid: 3.735 eV
mean inverse hole mass: 1.42 per electron mass
mean inverse electron mass: 4.17 per electron mass

Polymorph F2 at 300 K: F2-1 100%. That is 1.0 effective orderings, and the weights are the potential's.
volume: 42.91 Å³/atom, spread 0.00 (42.91)
r²SCAN+rVV10 gap: 2.644 eV, spread 0.000 (2.644)
r²SCAN+rVV10 direct gap: 2.644 eV, spread 0.000 (2.644)
gap in the hybrid: 3.735 eV, spread 0.000 (3.735)
mean inverse hole mass: 1.42 per electron mass, spread 0.00 (1.42)
mean inverse electron mass: 4.17 per electron mass, spread 0.00 (4.17)

Polymorph F2 at 450 K: F2-1 100%. That is 1.0 effective orderings, and DFT moved under 0.05% of the weight.
volume: 42.91 Å³/atom, spread 0.00 (42.91)
r²SCAN+rVV10 gap: 2.644 eV, spread 0.001 (2.644)
r²SCAN+rVV10 direct gap: 2.644 eV, spread 0.001 (2.644)
gap in the hybrid: 3.735 eV, spread 0.001 (3.735)
mean inverse hole mass: 1.42 per electron mass, spread 0.00 (1.42)
mean inverse electron mass: 4.17 per electron mass, spread 0.01 (4.17)

Polymorph F2 at 600 K: F2-1 100%. That is 1.0 effective orderings, and DFT moved 0.1% of the weight.
volume: 42.91 Å³/atom, spread 0.01 (42.91)
r²SCAN+rVV10 gap: 2.644 eV, spread 0.006 (2.643)
r²SCAN+rVV10 direct gap: 2.644 eV, spread 0.006 (2.643)
gap in the hybrid: 3.735 eV, spread 0.006 (3.734)
mean inverse hole mass: 1.42 per electron mass, spread 0.01 (1.42)
mean inverse electron mass: 4.17 per electron mass, spread 0.03 (4.17)

Polymorph F2 at 750 K: F2-1 100%. That is 1.0 effective orderings, and DFT moved 0.5% of the weight.
volume: 42.91 Å³/atom, spread 0.02 (42.91)
r²SCAN+rVV10 gap: 2.643 eV, spread 0.017 (2.641)
r²SCAN+rVV10 direct gap: 2.643 eV, spread 0.017 (2.641)
gap in the hybrid: 3.734 eV, spread 0.015 (3.733)
mean inverse hole mass: 1.42 per electron mass, spread 0.03 (1.42)
mean inverse electron mass: 4.17 per electron mass, spread 0.07 (4.16)

Polymorph F2 at 900 K: F2-1 99%. That is 1.0 effective orderings, and DFT moved 1.3% of the weight.
volume: 42.91 Å³/atom, spread 0.05 (42.92)
r²SCAN+rVV10 gap: 2.641 eV, spread 0.031 (2.636)
r²SCAN+rVV10 direct gap: 2.641 eV, spread 0.031 (2.636)
gap in the hybrid: 3.732 eV, spread 0.027 (3.728)
mean inverse hole mass: 1.42 per electron mass, spread 0.06 (1.41)
mean inverse electron mass: 4.16 per electron mass, spread 0.13 (4.14)

Polymorph F2 at 1050 K: F2-1 98%, F2-2 2.1%. That is 1.0 effective orderings, and DFT moved 2.5% of the weight.
volume: 42.92 Å³/atom, spread 0.07 (42.93)
r²SCAN+rVV10 gap: 2.637 eV, spread 0.049 (2.628)
r²SCAN+rVV10 direct gap: 2.637 eV, spread 0.049 (2.628)
gap in the hybrid: 3.728 eV, spread 0.043 (3.721)
mean inverse hole mass: 1.41 per electron mass, spread 0.09 (1.39)
mean inverse electron mass: 4.14 per electron mass, spread 0.21 (4.10)

Polymorph F2 at 1200 K: F2-1 96%, F2-2 4.2%. That is 1.1 effective orderings, and DFT moved 4.0% of the weight.
volume: 42.93 Å³/atom, spread 0.10 (42.95)
r²SCAN+rVV10 gap: 2.630 eV, spread 0.068 (2.616)
r²SCAN+rVV10 direct gap: 2.630 eV, spread 0.068 (2.616)
gap in the hybrid: 3.722 eV, spread 0.060 (3.710)
mean inverse hole mass: 1.39 per electron mass, spread 0.12 (1.37)
mean inverse electron mass: 4.11 per electron mass, spread 0.29 (4.05)

Polymorph F2 at 1500 K: F2-1 89%, F2-2 11%. That is 1.2 effective orderings, and DFT moved 7.0% of the weight.
volume: 42.97 Å³/atom, spread 0.16 (43.00)
r²SCAN+rVV10 gap: 2.606 eV, spread 0.107 (2.582)
r²SCAN+rVV10 direct gap: 2.606 eV, spread 0.107 (2.582)
gap in the hybrid: 3.701 eV, spread 0.094 (3.680)
mean inverse hole mass: 1.35 per electron mass, spread 0.19 (1.31)
mean inverse electron mass: 4.01 per electron mass, spread 0.46 (3.91)

Polymorph F2 at 1800 K: F2-1 79%, F2-2 21%. That is 1.5 effective orderings, and DFT moved 9.0% of the weight.
volume: 43.02 Å³/atom, spread 0.21 (43.06)
r²SCAN+rVV10 gap: 2.572 eV, spread 0.138 (2.542)
r²SCAN+rVV10 direct gap: 2.572 eV, spread 0.138 (2.542)
gap in the hybrid: 3.672 eV, spread 0.122 (3.645)
mean inverse hole mass: 1.29 per electron mass, spread 0.25 (1.24)
mean inverse electron mass: 3.87 per electron mass, spread 0.59 (3.74)

Polymorph S9 at 100 K, from its state S9 alone, its lowest in free energy:
volume: 40.79 Å³/atom
r²SCAN+rVV10 gap: 1.370 eV
r²SCAN+rVV10 direct gap: 1.370 eV
gap in the hybrid: 2.477 eV
mean inverse hole mass: 0.84 per electron mass
mean inverse electron mass: 4.29 per electron mass

Polymorph S9 at 200 K, from its state S9 alone, its lowest in free energy:
volume: 40.79 Å³/atom
r²SCAN+rVV10 gap: 1.370 eV
r²SCAN+rVV10 direct gap: 1.370 eV
gap in the hybrid: 2.477 eV
mean inverse hole mass: 0.84 per electron mass
mean inverse electron mass: 4.29 per electron mass

Polymorph S9 at 300 K, from its state S9 alone, its lowest in free energy:
volume: 40.79 Å³/atom
r²SCAN+rVV10 gap: 1.370 eV
r²SCAN+rVV10 direct gap: 1.370 eV
gap in the hybrid: 2.477 eV
mean inverse hole mass: 0.84 per electron mass
mean inverse electron mass: 4.29 per electron mass

Polymorph S9 at 450 K, from its state S9 alone, its lowest in free energy:
volume: 40.79 Å³/atom
r²SCAN+rVV10 gap: 1.370 eV
r²SCAN+rVV10 direct gap: 1.370 eV
gap in the hybrid: 2.477 eV
mean inverse hole mass: 0.84 per electron mass
mean inverse electron mass: 4.29 per electron mass

Polymorph S9 at 600 K, from its state S56 alone, its lowest in free energy:
volume: 41.82 Å³/atom
r²SCAN+rVV10 gap: 1.472 eV
r²SCAN+rVV10 direct gap: 1.473 eV
gap in the hybrid: 2.579 eV
mean inverse hole mass: 1.07 per electron mass
mean inverse electron mass: 3.83 per electron mass

Polymorph S9 at 750 K, from its state S56 alone, its lowest in free energy:
volume: 41.82 Å³/atom
r²SCAN+rVV10 gap: 1.472 eV
r²SCAN+rVV10 direct gap: 1.473 eV
gap in the hybrid: 2.579 eV
mean inverse hole mass: 1.07 per electron mass
mean inverse electron mass: 3.83 per electron mass

Polymorph S9 at 900 K, from its state S56 alone, its lowest in free energy:
volume: 41.82 Å³/atom
r²SCAN+rVV10 gap: 1.472 eV
r²SCAN+rVV10 direct gap: 1.473 eV
gap in the hybrid: 2.579 eV
mean inverse hole mass: 1.07 per electron mass
mean inverse electron mass: 3.83 per electron mass

Polymorph S9 at 1050 K, from its state S56 alone, its lowest in free energy:
volume: 41.82 Å³/atom
r²SCAN+rVV10 gap: 1.472 eV
r²SCAN+rVV10 direct gap: 1.473 eV
gap in the hybrid: 2.579 eV
mean inverse hole mass: 1.07 per electron mass
mean inverse electron mass: 3.83 per electron mass

Polymorph S9 at 1200 K, from its state S56 alone, its lowest in free energy:
volume: 41.82 Å³/atom
r²SCAN+rVV10 gap: 1.472 eV
r²SCAN+rVV10 direct gap: 1.473 eV
gap in the hybrid: 2.579 eV
mean inverse hole mass: 1.07 per electron mass
mean inverse electron mass: 3.83 per electron mass

Polymorph S9 at 1500 K, from its state S56 alone, its lowest in free energy:
volume: 41.82 Å³/atom
r²SCAN+rVV10 gap: 1.472 eV
r²SCAN+rVV10 direct gap: 1.473 eV
gap in the hybrid: 2.579 eV
mean inverse hole mass: 1.07 per electron mass
mean inverse electron mass: 3.83 per electron mass

Polymorph S9 at 1800 K, from its state S56 alone, its lowest in free energy:
volume: 41.82 Å³/atom
r²SCAN+rVV10 gap: 1.472 eV
r²SCAN+rVV10 direct gap: 1.473 eV
gap in the hybrid: 2.579 eV
mean inverse hole mass: 1.07 per electron mass
mean inverse electron mass: 3.83 per electron mass

Polymorph S10, which is taken as one ordered structure:
volume: 43.27 Å³/atom
r²SCAN+rVV10 gap: 2.704 eV
r²SCAN+rVV10 direct gap: 2.704 eV
gap in the hybrid: 3.783 eV
mean inverse hole mass: 1.60 per electron mass
mean inverse electron mass: 3.86 per electron mass

Polymorph S8, which is taken as one ordered structure:
volume: 43.18 Å³/atom
r²SCAN+rVV10 gap: 2.711 eV
r²SCAN+rVV10 direct gap: 2.736 eV
gap in the hybrid: 3.821 eV
mean inverse hole mass: 0.66 per electron mass
mean inverse electron mass: 3.93 per electron mass

Polymorph S13, which is taken as one ordered structure:
volume: 41.93 Å³/atom
r²SCAN+rVV10 gap: 2.015 eV
r²SCAN+rVV10 direct gap: 2.038 eV
gap in the hybrid: 3.113 eV
mean inverse hole mass: 0.33 per electron mass
mean inverse electron mass: 4.45 per electron mass

Polymorph S22, which is taken as one ordered structure:
volume: 44.48 Å³/atom
r²SCAN+rVV10 gap: 2.095 eV
r²SCAN+rVV10 direct gap: 2.150 eV
gap in the hybrid: 3.231 eV
mean inverse hole mass: 0.39 per electron mass
mean inverse electron mass: 3.71 per electron mass

Polymorph S108, which is taken as one ordered structure:
volume: 46.49 Å³/atom
r²SCAN+rVV10 gap: 2.843 eV
r²SCAN+rVV10 direct gap: 2.845 eV
gap in the hybrid: 3.964 eV
mean inverse hole mass: 0.62 per electron mass
mean inverse electron mass: 3.92 per electron mass

The average r²SCAN+rVV10 gap of polymorph F1 at 900 K, as each ordering's share times its value:
F1-1: 0.9644 × 2.501 = 2.4120
F1-3: 0.0356 × 2.149 = 0.0765
The sum is 2.4885 over shares of 1.0000, which gives 2.488 eV.

The average r²SCAN+rVV10 gap of polymorph F2 at 900 K, as each ordering's share times its value:
F2-1: 0.9915 × 2.644 = 2.6214
F2-2: 0.0085 × 2.306 = 0.0197
The sum is 2.6411 over shares of 1.0000, which gives 2.641 eV.

The mean density of states of polymorph F1 at 300 K, per eV and atom, every 0.2 eV from -8 eV, with each ordering's valence top or Fermi level at 0:
0.00 0.00 0.00 0.00 0.00 0.00 0.00 0.00 0.00 0.00 0.00 0.00 0.00 0.28 0.79 0.33 0.01 0.00 0.00 0.00 0.01 0.37 0.81 0.27 0.74 1.03 1.00 1.10 0.86 0.91 1.01 1.11 1.21 1.21 1.24 1.50 1.53 1.37 1.38 1.07 0.26 0.01 0.00 0.00 0.00 0.00 0.00 0.00 0.00 0.00 0.00 0.00 0.01 0.01 0.03 0.45 0.42 0.45 0.21 0.44 0.43 0.64 0.58 0.69 0.83 0.78 0.71 0.63 0.69 0.69 0.63 0.71 0.85

The mean density of states of polymorph F1 at 900 K, per eV and atom, every 0.2 eV from -8 eV, with each ordering's valence top or Fermi level at 0:
0.00 0.00 0.00 0.00 0.00 0.00 0.00 0.00 0.00 0.00 0.01 0.01 0.01 0.30 0.76 0.32 0.01 0.00 0.00 0.00 0.03 0.38 0.81 0.29 0.75 1.02 0.99 1.08 0.87 0.92 1.01 1.11 1.21 1.21 1.25 1.50 1.51 1.36 1.35 1.04 0.27 0.01 0.00 0.00 0.00 0.00 0.00 0.00 0.00 0.00 0.00 0.00 0.01 0.02 0.04 0.45 0.41 0.45 0.22 0.44 0.44 0.64 0.59 0.70 0.83 0.77 0.70 0.63 0.69 0.69 0.64 0.72

The mean density of states of polymorph F2 at 300 K, per eV and atom, every 0.2 eV from -8 eV, with each ordering's valence top or Fermi level at 0:
0.00 0.00 0.00 0.00 0.00 0.00 0.00 0.00 0.00 0.00 0.00 0.00 0.00 0.33 1.01 0.09 0.00 0.00 0.00 0.00 0.08 0.37 0.46 0.57 0.76 1.15 1.02 0.83 0.78 0.87 1.02 1.10 1.12 1.30 1.22 1.62 1.60 1.58 1.27 0.92 0.34 0.01 0.00 0.00 0.00 0.00 0.00 0.00 0.00 0.00 0.00 0.00 0.00 0.01 0.01 0.22 0.75 0.43 0.26 0.61 0.44 0.15 0.57 0.81 0.94 0.82 0.78 0.34 0.39 0.76 0.77 0.90 0.75

The mean density of states of polymorph F2 at 900 K, per eV and atom, every 0.2 eV from -8 eV, with each ordering's valence top or Fermi level at 0:
0.00 0.00 0.00 0.00 0.00 0.00 0.00 0.00 0.00 0.00 0.00 0.00 0.00 0.33 1.01 0.09 0.00 0.00 0.00 0.00 0.08 0.37 0.46 0.57 0.76 1.15 1.02 0.83 0.79 0.88 1.02 1.10 1.12 1.30 1.22 1.62 1.60 1.58 1.27 0.92 0.34 0.01 0.00 0.00 0.00 0.00 0.00 0.00 0.00 0.00 0.00 0.00 0.00 0.02 0.01 0.22 0.75 0.43 0.26 0.60 0.44 0.15 0.57 0.81 0.94 0.82 0.78 0.34 0.39 0.76 0.77 0.90 0.75

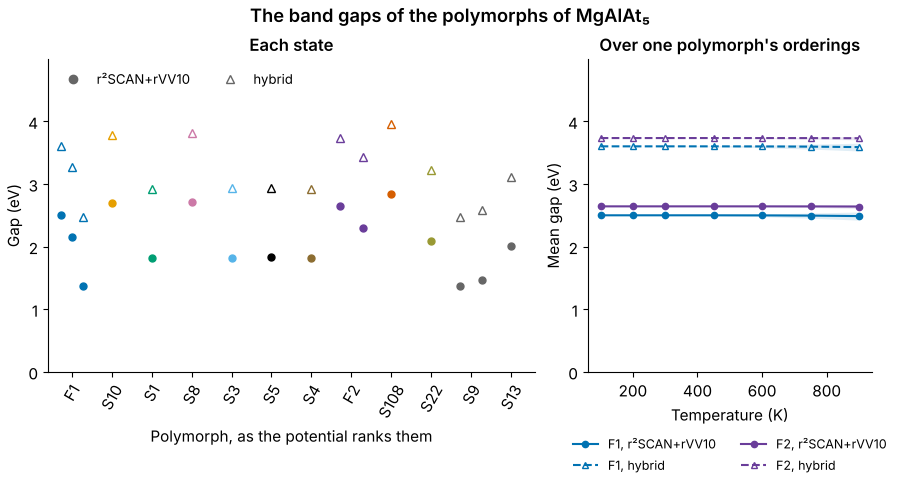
Left, the gaps of each polymorph's states that have DFT, with the hybrid's as triangles; in r²SCAN+rVV10 F1 has 1.38 to 2.50 eV, counting the cell that began quasirandom. Right, each polymorph with shared sites averaged over its own static orderings alone, with their spread shaded. In r²SCAN+rVV10 F1 has 2.50 eV at 300 K and 2.49 at 900 K; F2 has 2.64 eV at 300 K and 2.64 at 900 K.

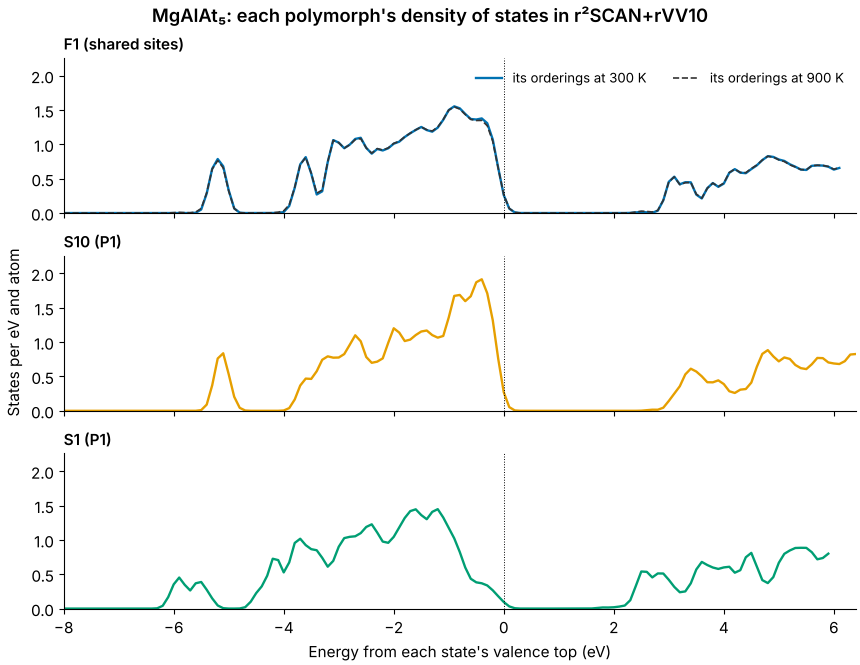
The density of states of F1, S10 and S1, the lowest 3 polymorphs in the potential at 300 K that have DFT. F1 is averaged over its own static orderings, as weighted at 300 and 900 K. Each state's valence top is put at 0, and each is smeared by 0.1 eV.

A check of the free energies shifted by VASP (r2SCAN+rVV10), at 300 K, printed by the script:
 polymorph     used  corrected (meV/atom above the products)
        S5    +15.5      +15.5
        S3    +16.0      +16.0
        S4    +16.3      +16.3
        S1    +16.2      +16.5
        S8    +22.2      +23.2
       S13    +29.1      +30.6
       S22    +30.6      +31.0
Some states were relaxed again in the potential before DFT. The other outputs measure DFT's shift from that energy but add it to the search's. The corrected column takes the search's energy for both. The verdict on splitting is the same.
